# Inelastic neutron scattering: SrLi2ThO4, polymorph S15

The nominal charges in SrLi2ThO4 are Sr +2, Li +1, Th +4 and O -2.

The potential here is PET-OMat (pet-omat-s v1.0.0), an open one that learned PBE and covers these elements. It has no spin–orbit coupling, and no bar covers that. Th is given a mass of 232.04, and the heat and damage of radioactive decay are left out.

A neutron that creates a phonon loses that phonon's energy, so the scattering at each momentum transfer Q maps the spectrum. For one mode of angular frequency ω and eigenvector e, the strength is |Σ b·exp(−Q·U·Q/2)·(Q·e)/√m|²·(n + 1)·ħ/(2ω). Σ runs over the primitive cell's N atoms, b is the natural element's coherent scattering length in pymatgen's table, U the atom's mean square displacement, m its mass and n the mode's occupation. The dynamical matrix is taken at Q with the atoms' positions in its phases, so e already holds the phase factor through which the atoms interfere. S(Q, E) is the sum of the strengths in an energy bin, averaged over the directions of Q, and divided by N and by the bin's width. Modes under 0.1 THz are left out.

## Polymorph S15

The phonons are PET-OMat's, from a supercell of 416 atoms. In each of 40 shells of Q, 0.25 1/Å thick, 100 vectors were drawn at random. The table gives S(Q, E) in thousandths of fm² per meV and atom, averaged over ranges of Q in 1/Å. Empty rows are skipped. Below the optical modes the scattering comes from few of the vectors, and is the least sure. Warming fills the low modes, but its thermal factor also weakens every one-phonon line, so the warm spectrum can lie under the cold one at high energies.

| Energy (meV) | 20 K, Q 0 to 2 | 20 K, Q 2 to 4 | 20 K, Q 4 to 6 | 20 K, Q 6 to 8 | 20 K, Q 8 to 10 | 300 K, Q 2 to 10 |
| --- | --- | --- | --- | --- | --- | --- |
| 0.0 to 2.0 | 0.0 | 1.0 | 2.1 | 16.1 | 16.5 | 71.3 |
| 2.0 to 3.9 | 0.3 | 2.8 | 10.0 | 15.0 | 41.3 | 102.1 |
| 3.9 to 5.9 | 0.4 | 6.4 | 21.0 | 25.6 | 53.8 | 114.0 |
| 5.9 to 7.9 | 0.9 | 14.2 | 32.3 | 54.6 | 93.6 | 161.1 |
| 7.9 to 9.9 | 1.8 | 20.3 | 40.2 | 78.1 | 142.1 | 189.8 |
| 9.9 to 11.8 | 1.9 | 22.3 | 50.1 | 95.7 | 146.3 | 180.0 |
| 11.8 to 13.8 | 2.2 | 18.5 | 47.8 | 86.0 | 142.3 | 146.5 |
| 13.8 to 15.8 | 1.7 | 13.7 | 35.4 | 62.3 | 99.8 | 95.1 |
| 15.8 to 17.7 | 1.5 | 9.3 | 24.5 | 43.7 | 74.1 | 61.4 |
| 17.7 to 19.7 | 1.5 | 7.8 | 21.9 | 40.0 | 62.2 | 49.2 |
| 19.7 to 21.7 | 1.4 | 8.8 | 23.2 | 43.6 | 65.9 | 49.7 |
| 21.7 to 23.7 | 1.0 | 10.9 | 28.3 | 50.5 | 73.3 | 53.4 |
| 23.7 to 25.6 | 0.5 | 7.6 | 21.5 | 30.9 | 47.4 | 33.4 |
| 25.6 to 27.6 | 0.8 | 13.3 | 37.2 | 67.6 | 96.5 | 65.1 |
| 27.6 to 29.6 | 1.2 | 19.9 | 51.1 | 93.5 | 135.4 | 87.9 |
| 29.6 to 31.5 | 1.4 | 20.6 | 55.5 | 91.1 | 146.7 | 89.5 |
| 31.5 to 33.5 | 1.6 | 18.9 | 52.3 | 87.9 | 129.7 | 80.1 |
| 33.5 to 35.5 | 2.1 | 22.0 | 60.1 | 108.3 | 152.4 | 92.6 |
| 35.5 to 37.5 | 2.4 | 19.5 | 50.1 | 92.9 | 129.4 | 76.9 |
| 37.5 to 39.4 | 2.3 | 17.4 | 46.1 | 80.8 | 118.2 | 67.4 |
| 39.4 to 41.4 | 2.4 | 17.5 | 41.8 | 82.1 | 120.1 | 65.5 |
| 41.4 to 43.4 | 2.5 | 16.3 | 40.1 | 75.8 | 107.4 | 58.9 |
| 43.4 to 45.4 | 2.0 | 12.1 | 29.9 | 53.0 | 76.8 | 41.7 |
| 45.4 to 47.3 | 2.0 | 10.8 | 28.7 | 48.4 | 74.4 | 38.7 |
| 47.3 to 49.3 | 1.7 | 9.3 | 22.1 | 40.3 | 58.0 | 30.5 |
| 49.3 to 51.3 | 2.2 | 9.9 | 24.8 | 42.8 | 61.8 | 32.4 |
| 51.3 to 53.2 | 2.2 | 9.4 | 23.5 | 41.9 | 60.2 | 31.0 |
| 53.2 to 55.2 | 2.0 | 9.1 | 23.3 | 38.7 | 53.5 | 28.5 |
| 55.2 to 57.2 | 0.8 | 3.6 | 8.9 | 16.9 | 23.2 | 11.8 |
| 57.2 to 59.2 | 0.8 | 3.5 | 9.2 | 16.5 | 21.6 | 11.4 |
| 59.2 to 61.1 | 1.1 | 5.2 | 12.8 | 21.8 | 29.7 | 15.4 |
| 61.1 to 63.1 | 0.6 | 2.9 | 7.6 | 14.4 | 20.8 | 10.0 |
| 63.1 to 65.1 | 0.4 | 2.0 | 4.3 | 7.6 | 13.1 | 5.9 |
| 65.1 to 67.0 | 0.4 | 1.9 | 5.0 | 9.2 | 13.7 | 6.5 |
| 67.0 to 69.0 | 0.6 | 2.6 | 6.1 | 10.9 | 16.2 | 7.8 |
| 69.0 to 71.0 | 0.8 | 3.1 | 8.0 | 14.8 | 21.4 | 10.2 |
| 71.0 to 73.0 | 0.5 | 2.2 | 5.0 | 9.8 | 14.3 | 6.7 |
| 73.0 to 74.9 | 0.6 | 2.2 | 6.3 | 11.1 | 14.8 | 7.4 |
| 74.9 to 76.9 | 0.1 | 0.2 | 0.4 | 1.1 | 1.3 | 0.6 |

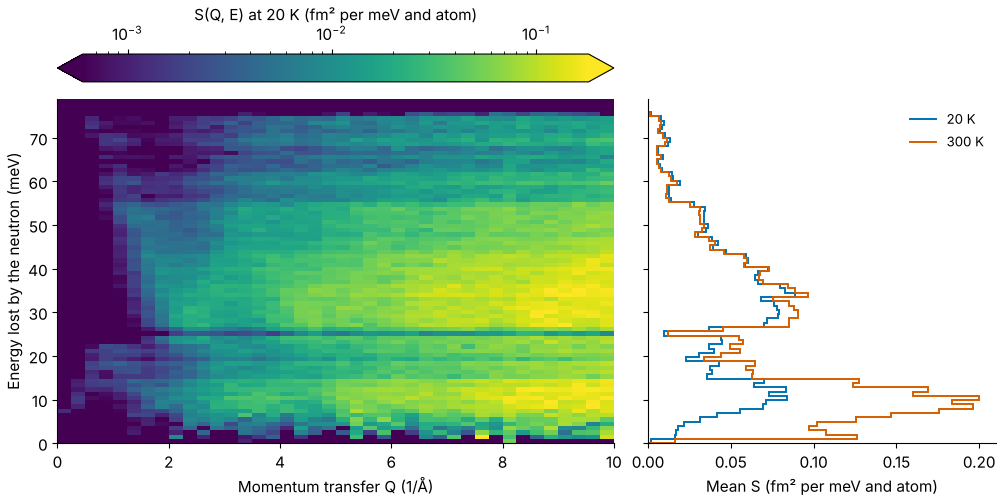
The coherent one-phonon scattering by a powder of S15 at 20 K (left, on a logarithmic scale), and its mean over Q from 2 to 10 1/Å at two temperatures (right). The speckle comes from sampling 100 vectors in each shell of Q.

These are the peaks of the mean spectrum at 20 K. A peak is a bin, 0.99 meV wide, that stands over three combined standard errors above the dip between it and any higher one. The search starts after the first bin that lies wholly above 0.1 THz, and at most the ten highest are listed.

| Energy (meV) | THz | S (fm² per meV and atom) | Standard error of S over ten batches of directions |
| --- | --- | --- | --- |
| 10.4 | 2.50 | 0.0839 | ±0.0021 |
| 12.3 | 2.98 | 0.0831 | ±0.0017 |
| 18.2 | 4.41 | 0.0430 | ±0.0009 |
| 21.2 | 5.13 | 0.0399 | ±0.0007 |
| 23.2 | 5.60 | 0.0449 | ±0.0016 |
| 30.1 | 7.27 | 0.0790 | ±0.0019 |
| 34.0 | 8.22 | 0.0887 | ±0.0020 |
| 39.9 | 9.65 | 0.0724 | ±0.0011 |
| 49.8 | 12.04 | 0.0360 | ±0.0006 |
| 59.6 | 14.42 | 0.0195 | ±0.0004 |

## Limits

As a test, six supercells were drawn from the harmonic phonons' own distribution of displacements, with zero-point motion. This is the rms force that the harmonic constants miss in them, as a share of the whole, at the first of 100, 300 and 600 K where it passes 40%. A large share need not shift an element's mean frequency much.

| T (K) | All atoms of S15 | Li | O | Sr | Th |
| --- | --- | --- | --- | --- | --- |
| 600 | 41% | 53% | 41% | 34% | 32% |

The bars cover the sampling alone. Incoherent scattering, absorption, scattering by several phonons and the modes' widths are left out, as is which Q and E an instrument can reach. As relaxed in the potential, S15 has only the symmetry P1 within the tolerance used, so tensors' entries that DFT's P-1 forbids, and small differences between its equal sites, shouldn't be trusted. This potential isn't exactly invariant under rotation, so that need not be a real distortion. In S15 41% of the rms force at 600 K isn't harmonic, so its values at that temperature and above are rough. No separate long-range electric term is added to the phonons, so the splitting of longitudinal from transverse optical modes is missing at Γ and rough near it.
